# Local structure and the atoms' vibrations: Zn4HI7, polymorph S24

The nominal charges in Zn4HI7 are Zn +2, H -1 and I -1.

The phonons here are calculated in the learned interatomic potential that was used for the structure search.

Total scattering and X-ray absorption fine structure see distances between atoms, blurred by vibration. Neighbours tend to move together, so the blur is less than their separate motions would give. For two atoms joined by the unit vector d, the mean square relative displacement is σ² = d·U₁·d + d·U₂·d − 2⟨(d·u₁)(d·u₂)⟩, where U is an atom's own mean square displacement and the last term is summed over all the phonons with their phases.

## Polymorph S24

The phonons are the learned potential's, from a supercell of 192 atoms and a mesh of 10×10×6 wave vectors. Distances are those of its static structure, with no thermal expansion.

### Near contacts

Each row is a set of contacts that symmetry makes equal, in the first shell of its two elements. Two elements are listed if their shortest distance is within 1.25 times the larger of their nearest-neighbour distances. A shell ends at the widest gap in their distances that begins within 1.35 times the shortest. σ² is in Å². The last column is the share of the two atoms' separate motion at 300 K that their moving together removes.

| Pair | Length (Å) | In the primitive cell | σ² at 20 K | σ² at 100 K | σ² at 200 K | σ² at 300 K | σ² at 450 K | σ² at 600 K | Correlation |
| --- | --- | --- | --- | --- | --- | --- | --- | --- | --- |
| Zn–H | 1.663 | 4 | 0.0112 | 0.0113 | 0.0116 | 0.0119 | 0.0126 | 0.0136 | 85% |
| Zn–I | 2.602 | 4 | 0.0022 | 0.0027 | 0.0041 | 0.0058 | 0.0084 | 0.0111 | 89% |
| Zn–I | 2.605 | 4 | 0.0022 | 0.0027 | 0.0042 | 0.0059 | 0.0085 | 0.0112 | 89% |
| Zn–I | 2.609 | 4 | 0.0022 | 0.0027 | 0.0042 | 0.0059 | 0.0085 | 0.0113 | 88% |
| Zn–I | 2.611 | 4 | 0.0022 | 0.0026 | 0.0040 | 0.0057 | 0.0083 | 0.0109 | 87% |
| Zn–I | 2.621 | 4 | 0.0023 | 0.0029 | 0.0045 | 0.0063 | 0.0093 | 0.0122 | 91% |
| Zn–I | 2.624 | 4 | 0.0023 | 0.0028 | 0.0043 | 0.0061 | 0.0089 | 0.0117 | 88% |
| Zn–I | 2.624 | 4 | 0.0023 | 0.0028 | 0.0044 | 0.0063 | 0.0091 | 0.0121 | 89% |

Where a shell is narrow, a measurement sees its thermal σ² and the static variance of its lengths added together. By kind, and split at any gap of over 0.2 Å, these are:

| Pair | Contacts in the primitive cell | Mean length (Å) | Static variance (Å²) | Thermal σ² at 20 K (Å²) | At 300 K | Range of lengths (Å) | Range of σ² at 300 K |
| --- | --- | --- | --- | --- | --- | --- | --- |
| Zn–H | 4 | 1.663 | 0.0000 | 0.0112 | 0.0119 | 1.663 to 1.663 | 0.0119 to 0.0119 |
| Zn–I | 28 | 2.614 | 0.0001 | 0.0023 | 0.0060 | 2.602 to 2.624 | 0.0057 to 0.0063 |

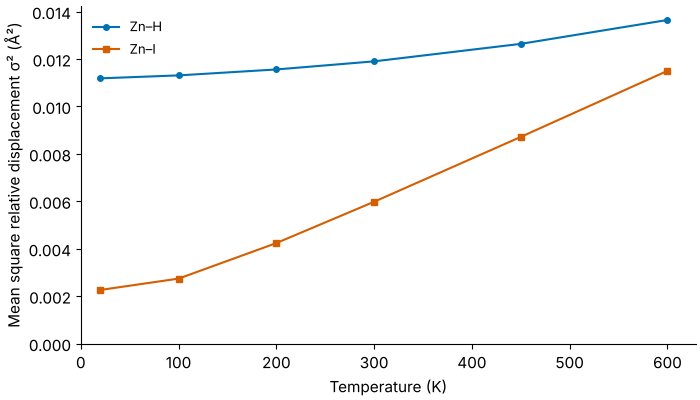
The mean σ² of each kind of near contact in S24. A stiff bond has a small value that rises slowly.

### Pair distribution

Every pair within 13.5 Å adds a Gaussian of variance σ² at its distance. With ρᵢⱼ(r) the pairs of two elements per Å and per atom, each counted from both of its atoms, ρ the atoms per Å³ and w an element's weight, G(r) = Σ wᵢ·wⱼ·ρᵢⱼ(r)/(⟨w⟩²·r) − 4πr·ρ. Here ρ = 1/35.250. For X-rays w is taken as the atomic number, and for neutrons it is the natural element's scattering length in pymatgen's table. That length is negative for H, whose pairs with the other elements give negative peaks. At 300 K, in 1/Å²:

| r (Å) | X-rays | neutrons |
| --- | --- | --- |
| 1.20 | −0.43 | −0.43 |
| 1.30 | −0.46 | −0.47 |
| 1.40 | −0.50 | −0.55 |
| 1.50 | −0.53 | −0.79 |
| 1.60 | −0.56 | −1.20 |
| 1.70 | −0.59 | −1.27 |
| 1.80 | −0.64 | −0.94 |
| 1.90 | −0.68 | −0.74 |
| 2.00 | −0.71 | −0.72 |
| 2.10 | −0.75 | −0.75 |
| 2.20 | −0.78 | −0.78 |
| 2.30 | −0.82 | −0.82 |
| 2.40 | −0.75 | −0.70 |
| 2.50 | 0.66 | 1.38 |
| 2.60 | 3.37 | 5.34 |
| 2.70 | 1.30 | 2.33 |
| 2.80 | −0.76 | −0.65 |
| 2.90 | −1.01 | −0.97 |
| 3.00 | −1.01 | −0.91 |
| 3.10 | −1.01 | −0.87 |
| 3.20 | −1.06 | −1.01 |
| 3.30 | −1.14 | −1.29 |
| 3.40 | −1.18 | −1.55 |
| 3.50 | −1.19 | −1.72 |
| 3.60 | −1.11 | −1.67 |
| 3.70 | −0.88 | −1.30 |
| 3.80 | −0.42 | −0.61 |
| 3.90 | 0.29 | 0.22 |
| 4.00 | 1.25 | 1.02 |
| 4.10 | 2.30 | 1.76 |
| 4.20 | 2.99 | 2.25 |
| 4.30 | 2.87 | 2.19 |
| 4.40 | 2.05 | 1.58 |
| 4.50 | 1.05 | 0.79 |
| 4.60 | 0.31 | 0.21 |
| 4.70 | −0.07 | −0.06 |
| 4.80 | −0.20 | −0.08 |
| 4.90 | −0.26 | −0.07 |
| 5.00 | −0.36 | −0.13 |
| 5.10 | −0.51 | −0.28 |
| 5.20 | −0.67 | −0.45 |
| 5.30 | −0.82 | −0.62 |
| 5.40 | −0.93 | −0.75 |
| 5.50 | −0.98 | −0.82 |
| 5.60 | −0.99 | −0.84 |
| 5.70 | −0.93 | −0.79 |
| 5.80 | −0.81 | −0.65 |
| 5.90 | −0.62 | −0.41 |
| 6.00 | −0.38 | −0.11 |
| 6.10 | −0.09 | 0.27 |
| 6.20 | 0.25 | 0.69 |
| 6.30 | 0.54 | 0.97 |
| 6.40 | 0.61 | 0.94 |
| 6.50 | 0.42 | 0.59 |
| 6.60 | 0.08 | 0.10 |
| 6.70 | −0.23 | −0.29 |
| 6.80 | −0.38 | −0.46 |
| 6.90 | −0.30 | −0.40 |
| 7.00 | 0.02 | −0.17 |
| 7.10 | 0.41 | 0.10 |
| 7.20 | 0.70 | 0.25 |
| 7.30 | 0.72 | 0.19 |
| 7.40 | 0.48 | −0.02 |
| 7.50 | 0.13 | −0.28 |
| 7.60 | −0.17 | −0.46 |
| 7.70 | −0.34 | −0.51 |
| 7.80 | −0.33 | −0.41 |
| 7.90 | −0.10 | −0.13 |
| 8.00 | 0.34 | 0.36 |

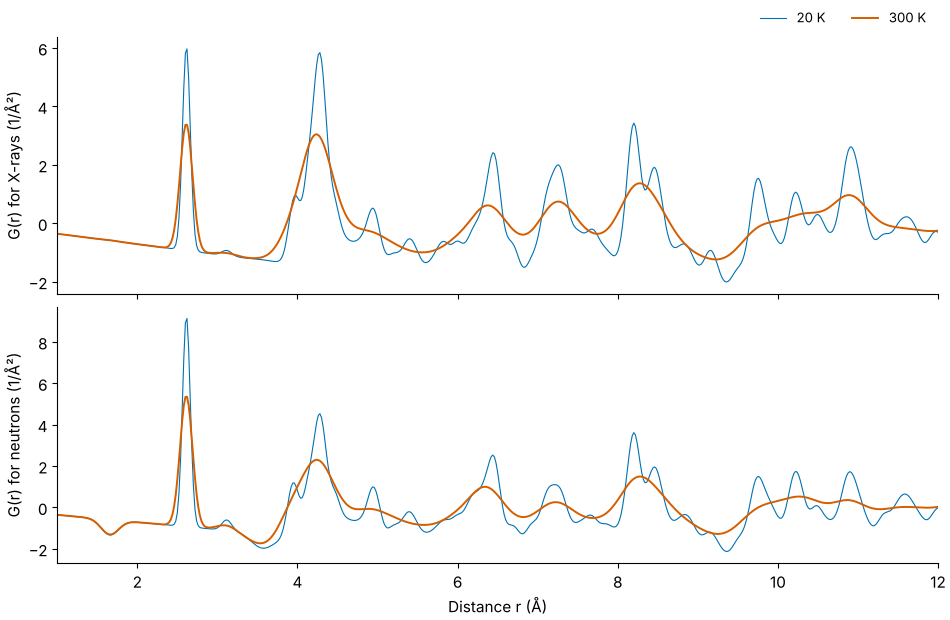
The reduced pair distribution function of S24 at 20 and 300 K, weighted for X-rays and for neutrons. The peaks' widths come from harmonic vibration alone, with no instrument's blur.

### Kinetic energies and isotopes

An atom's kinetic energy K is half of its share of every mode's energy, and its mean force constant is its mass times its mean square angular frequency. K exceeds the classical 3kT/2 by an amount that, when hot, goes as the force constant over the mass, so among one element's sites the stiffest draws the heavy isotopes most. Modes too soft to count elsewhere are given their classical energy here. For a nominal isotope one unit heavier than the element's mean mass m, whether or not it has one, ln β = (K/kT − 3/2)/(m + 1), to first order in the mass. For the first site below at 300 K that is (98.627/25.852 − 1.5)/(1.01 + 1) = 1152.91×10⁻³. Between two phases at equilibrium the difference of their 1000 ln β is the vibrational part of the fractionation, per thousand. In the heaviest elements the nucleus's size matters more.

| Element | Atoms | Nearest neighbour (Å) | K at 20 K (meV) | K at 300 K | K at 600 K | Force constant (N/m) | 1000 ln β at 300 K | At 600 K |
| --- | --- | --- | --- | --- | --- | --- | --- | --- |
| H | 2 | 1.663 | 93.851 | 98.627 | 118.193 | 79 | 1152.91 | 391.41 |
| Zn | 4 | 1.663 | 12.750 | 40.599 | 78.515 | 103 | 1.06 | 0.28 |
| Zn | 4 | 2.602 | 13.507 | 40.602 | 78.477 | 96 | 1.06 | 0.27 |
| I | 4 | 2.609 | 7.774 | 39.477 | 77.908 | 71 | 0.21 | 0.05 |
| I | 4 | 2.611 | 7.706 | 39.459 | 77.899 | 69 | 0.21 | 0.05 |
| I | 2 | 2.602 | 7.786 | 39.497 | 77.918 | 73 | 0.22 | 0.05 |
| I | 4 | 2.605 | 7.775 | 39.479 | 77.909 | 71 | 0.21 | 0.05 |

## Limits

As a test, six supercells were drawn from the harmonic phonons' own distribution of displacements, with zero-point motion. This is the rms force that the harmonic constants miss in them, as a share of the whole, at the first of 100, 300 and 600 K where it passes 40%. A large share need not shift an element's mean frequency much.

| T (K) | All atoms of S24 | H | Zn | I |
| --- | --- | --- | --- | --- |
| 600 | 44% | 49% | 46% | 40% |

The motion is harmonic, so the peaks are symmetric. These values have no error bar of their own. In S24 44% of the rms force at 600 K isn't harmonic, so its values at that temperature and above are rough. No separate long-range electric term is added to the phonons, so the splitting of longitudinal from transverse optical modes is missing at Γ and rough near it. Hydrogen's ln β is rough, since it is first order in a mass that doubles.
